# Thermal expansion and heat capacity: Al5N3P2O12, polymorph S1

The nominal charges in Al5N3P2O12 are Al +3, N +5, P -3 and O -2.

The phonons here are calculated in the learned interatomic potential that was used for the structure search.

A harmonic crystal doesn't expand. A real one does because its frequencies change with strain, so that straining it can lower the phonons' free energy at the cost of some elastic energy. Two routes are taken. The first expands to first order about the static structure, which gives every direction. The second finds the least of the free energy over several volumes, which also gives the bulk modulus against temperature, but it keeps the static shape of the cell at each volume. Neither includes the change of frequency that the phonons' own amplitudes bring.

## Polymorph S1

The structure (P1, 44 atoms) was taken from DFT and relaxed again in the learned potential, since phonons need a structure at rest in the forces that are used. Its volume went from 12.534 to 12.580 Å³ per atom, a change of 0.4%, and the furthest that an atom moved within the cell was 0.053 Å. The conventional cell is then a = 7.411, b = 8.957 and c = 9.245 Å, with α = 80.6°, β = 72.1° and γ = 71.9°.

The force constants come from moving each of the 44 atoms of the primitive cell by ±0.02 Å along three axes, in a supercell of 3212 atoms whose shortest repeat is 36.4 Å. On a mesh of 8×6×6 wave vectors, which avoids Γ, the frequencies reach 72.76 THz and average 15.74 THz. The lowest is 0.38 THz, so none is imaginary.

The mesh's modes are spread as follows, per atom of the crystal. Each mode is divided among the elements by their shares of its kinetic energy.

| Frequency (THz) | All | N | O | Al | P |
| --- | --- | --- | --- | --- | --- |
| 0.00 to 2.43 | 0.1130 | 0.0544 | 0.0341 | 0.0163 | 0.0082 |
| 2.43 to 4.85 | 0.3818 | 0.1467 | 0.1539 | 0.0483 | 0.0329 |
| 4.85 to 7.28 | 0.3681 | 0.1009 | 0.1753 | 0.0631 | 0.0288 |
| 7.28 to 9.70 | 0.3144 | 0.0347 | 0.1740 | 0.0900 | 0.0156 |
| 9.70 to 12.13 | 0.2528 | 0.0030 | 0.1539 | 0.0850 | 0.0110 |
| 12.13 to 14.55 | 0.2459 | 0.0007 | 0.1627 | 0.0698 | 0.0128 |
| 14.55 to 16.98 | 0.2225 | 0.0003 | 0.1344 | 0.0704 | 0.0175 |
| 16.98 to 19.40 | 0.2080 | 0.0002 | 0.1130 | 0.0790 | 0.0158 |
| 19.40 to 21.83 | 0.2348 | 0.0000 | 0.1128 | 0.0873 | 0.0347 |
| 21.83 to 24.25 | 0.1132 | 0.0000 | 0.0655 | 0.0338 | 0.0139 |
| 24.25 to 26.68 | 0.0811 | 0.0000 | 0.0640 | 0.0163 | 0.0007 |
| 26.68 to 29.11 | 0.0770 | 0.0000 | 0.0597 | 0.0101 | 0.0073 |
| 29.11 to 31.53 | 0.0456 | 0.0000 | 0.0345 | 0.0055 | 0.0056 |
| 31.53 to 33.96 | 0.1324 | 0.0000 | 0.1026 | 0.0043 | 0.0255 |
| 33.96 to 36.38 | 0.1190 | 0.0000 | 0.0813 | 0.0023 | 0.0353 |
| 36.38 to 38.81 | 0.0221 | 0.0000 | 0.0147 | 0.0004 | 0.0070 |
| 70.34 to 72.76 | 0.0682 | 0.0682 | 0.0000 | 0.0000 | 0.0000 |

### Heat capacity and entropy

With x = hν/kT, a mode adds k·x²eˣ/(eˣ − 1)² to the heat capacity, k[x/(eˣ − 1) − ln(1 − e⁻ˣ)] to the entropy, and hν/2 + kT ln(1 − e⁻ˣ) to the free energy. These are averaged over the mesh, and given per atom. The mean square frequency is 409.91 THz², which corresponds to a Debye temperature of (h/k)·√(5⟨ν²⟩/3) = 1254 K.

| T (K) | Free energy (meV) | Energy (meV) | Entropy (k) | Cv (k) | Cv (J/(g K)) |
| --- | --- | --- | --- | --- | --- |
| 0 | 97.63 | 97.63 | 0.0000 | 0.0000 | 0.0000 |
| 30 | 97.61 | 97.70 | 0.0365 | 0.1013 | 0.0430 |
| 40 | 97.56 | 97.83 | 0.0771 | 0.1876 | 0.0797 |
| 50 | 97.47 | 98.03 | 0.1291 | 0.2832 | 0.1202 |
| 75 | 97.03 | 98.90 | 0.2901 | 0.5255 | 0.2231 |
| 100 | 96.21 | 100.28 | 0.4727 | 0.7510 | 0.3188 |
| 125 | 94.99 | 102.12 | 0.6626 | 0.9559 | 0.4058 |
| 150 | 93.35 | 104.39 | 0.8536 | 1.1419 | 0.4848 |
| 200 | 88.86 | 110.02 | 1.2276 | 1.4621 | 0.6207 |
| 250 | 82.80 | 116.90 | 1.5827 | 1.7211 | 0.7307 |
| 300 | 75.26 | 124.78 | 1.9155 | 1.9290 | 0.8189 |
| 350 | 66.33 | 133.46 | 2.2259 | 2.0954 | 0.8896 |
| 400 | 56.11 | 142.79 | 2.5147 | 2.2290 | 0.9463 |
| 450 | 44.69 | 152.63 | 2.7837 | 2.3368 | 0.9921 |
| 500 | 32.14 | 162.90 | 3.0346 | 2.4246 | 1.0293 |
| 600 | 3.99 | 184.39 | 3.4891 | 2.5563 | 1.0853 |
| 700 | −27.84 | 206.84 | 3.8904 | 2.6485 | 1.1244 |
| 800 | −62.93 | 229.97 | 4.2487 | 2.7153 | 1.1528 |
| 900 | −100.96 | 253.59 | 4.5715 | 2.7652 | 1.1739 |
| 1000 | −141.64 | 277.59 | 4.8649 | 2.8033 | 1.1901 |

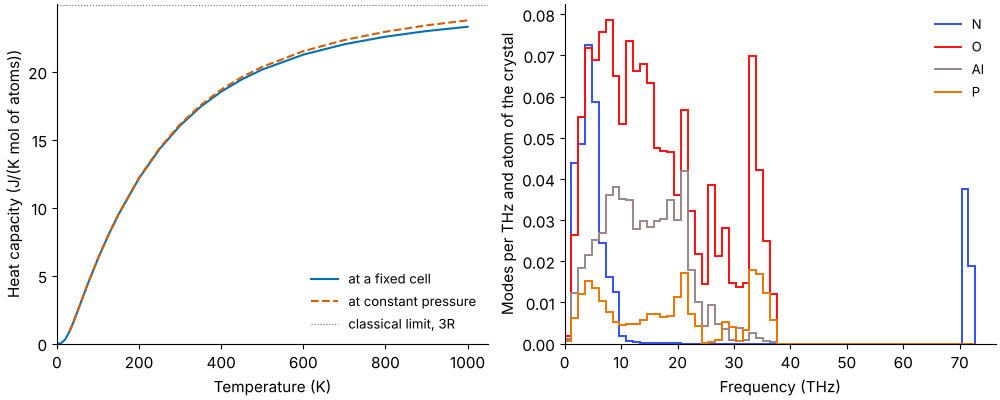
The lattice's heat capacity in S1 (left), and the density of the phonons from which it comes, divided among the elements by their shares of each mode's kinetic energy (right).

### Stiffness

The cell was strained by ±0.6% in each of the six Voigt directions, with shears as engineering strains, and its atoms were relaxed each time. x, y and z are the Cartesian axes in which the conventional cell's unit vectors are a = (1.000, 0.000, 0.000), b = (0.311, 0.950, 0.000), c = (0.307, 0.072, 0.949). Stresses are in GPa, and positive in tension.

| Strain | xx | yy | zz | yz | xz | xy | Energy (meV/atom) | Largest shift (Å) |
| --- | --- | --- | --- | --- | --- | --- | --- | --- |
| +xx | 1.020 | 0.245 | 0.280 | 0.004 | 0.054 | 0.075 | 0.246 | 0.025 |
| −xx | −1.018 | −0.250 | −0.282 | −0.007 | −0.057 | −0.076 | 0.240 | 0.025 |
| +yy | 0.243 | 0.521 | 0.217 | −0.016 | 0.027 | −0.003 | 0.124 | 0.053 |
| −yy | −0.254 | −0.570 | −0.221 | 0.011 | −0.038 | −0.011 | 0.133 | 0.044 |
| +zz | 0.283 | 0.221 | 0.689 | 0.008 | 0.043 | 0.004 | 0.162 | 0.052 |
| −zz | −0.280 | −0.217 | −0.683 | −0.012 | −0.046 | −0.003 | 0.161 | 0.051 |
| +yz | 0.005 | −0.014 | 0.012 | 0.248 | 0.029 | 0.011 | 0.064 | 0.023 |
| −yz | −0.006 | 0.012 | −0.009 | −0.249 | −0.029 | −0.010 | 0.064 | 0.024 |
| +xz | 0.056 | 0.031 | 0.045 | 0.029 | 0.235 | −0.007 | 0.061 | 0.018 |
| −xz | −0.054 | −0.035 | −0.045 | −0.030 | −0.234 | 0.007 | 0.061 | 0.017 |
| +xy | 0.076 | 0.002 | 0.003 | 0.011 | −0.008 | 0.201 | 0.053 | 0.014 |
| −xy | −0.076 | −0.007 | −0.005 | −0.010 | 0.006 | −0.203 | 0.053 | 0.014 |

Each column of the stiffness is the difference between two such stresses over 0.012. So C₁₁ = (1.020 − (−1.018))/0.012 = 169.8 GPa. Making the matrix symmetric and giving it the relaxed structure's symmetry changes no entry by more than 0.1 GPa.

| C (GPa) | xx | yy | zz | yz | xz | xy |
| --- | --- | --- | --- | --- | --- | --- |
| xx | 169.8 | 41.3 | 46.9 | 0.9 | 9.2 | 12.6 |
| yy | 41.3 | 90.9 | 36.5 | −2.2 | 5.5 | 0.7 |
| zz | 46.9 | 36.5 | 114.4 | 1.7 | 7.5 | 0.6 |
| yz | 0.9 | −2.2 | 1.7 | 41.4 | 4.9 | 1.8 |
| xz | 9.2 | 5.5 | 7.5 | 4.9 | 39.1 | −1.1 |
| xy | 12.6 | 0.7 | 0.6 | 1.8 | −1.1 | 33.6 |

Its least eigenvalue is 30.8 GPa, so it resists every strain. Its inverse is the compliance S, and one over the sum of S's upper left nine entries is the static bulk modulus under even pressure, 62.9 GPa.

### Grüneisen parameters

The force constants were calculated again in each of the twelve strained cells. A mode with eigenvector e and angular frequency ω then has γᵢ = −⟨e|∂D/∂εᵢ|e⟩/(2ω²) = −∂ln ω/∂εᵢ, where D is the dynamical matrix, and its volume parameter is the mean of γ along x, y and z. The optical modes at Γ are these. Modes within 0.005 THz share their mean. No separate long-range electric term is added to the phonons, so the splitting of longitudinal from transverse optical modes is missing at Γ and rough near it.

| Mode | THz | Mostly | γ xx | γ yy | γ zz | γ volume |
| --- | --- | --- | --- | --- | --- | --- |
| 4 | 1.57 | N 77% | 2.84 | 8.12 | 7.58 | 6.18 |
| 5 | 1.99 | N 74% | 3.18 | 1.03 | 0.22 | 1.48 |
| 6 | 2.27 | N 81% | 1.21 | 1.74 | 3.14 | 2.03 |
| 7 | 2.80 | O 57% | −0.82 | −0.53 | 0.30 | −0.35 |
| 8 | 3.04 | O 46% | 0.51 | 0.97 | 1.59 | 1.02 |
| 9 | 3.18 | O 47% | −0.52 | 0.28 | −0.06 | −0.10 |
| 10 | 3.29 | O 42% | 0.00 | 1.79 | 2.02 | 1.27 |
| 11 | 3.40 | O 42% | 0.57 | 1.19 | 1.25 | 1.00 |
| 12 | 3.43 | N 54% | 0.62 | 1.37 | 2.83 | 1.61 |
| 13 | 3.55 | O 51% | 0.65 | 1.40 | 0.11 | 0.72 |
| 14 | 3.72 | N 83% | 1.50 | 1.48 | 1.70 | 1.56 |
| 15 | 3.93 | O 48% | 0.11 | 1.63 | 2.04 | 1.26 |
| 16 | 3.98 | O 46% | 0.98 | 1.46 | 2.42 | 1.62 |
| 17 | 4.13 | N 68% | 1.72 | 1.55 | 1.37 | 1.54 |
| 18 | 4.23 | N 61% | 0.88 | 1.17 | 2.09 | 1.38 |
| 19 | 4.38 | O 48% | 0.68 | 2.72 | 0.81 | 1.40 |
| 20 | 4.52 | N 43% | 0.84 | 1.06 | 1.19 | 1.03 |
| 21 | 4.77 | O 58% | 0.10 | 1.56 | 0.90 | 0.86 |
| 22 | 4.83 | O 49% | 0.06 | 0.98 | −0.15 | 0.30 |
| 23 | 5.04 | O 49% | 0.26 | 0.77 | 1.03 | 0.69 |
| 24 | 5.24 | N 43% | 0.53 | 1.40 | 0.57 | 0.83 |
| 25 | 5.30 | N 55% | 1.38 | 0.49 | 0.92 | 0.93 |
| 26 | 5.41 | N 64% | 1.46 | 1.69 | 1.94 | 1.69 |
| 27 | 5.52 | N 65% | 2.18 | 1.74 | 1.95 | 1.96 |
| 28 | 5.67 | O 52% | 0.46 | 0.71 | −0.15 | 0.34 |
| 29 | 5.81 | N 41% | 0.73 | 1.15 | 1.16 | 1.01 |
| 30 | 5.95 | O 49% | 0.63 | 1.16 | 0.46 | 0.75 |
| 31 | 6.03 | O 45% | 0.33 | 1.01 | 0.29 | 0.54 |
| 32 | 6.22 | O 63% | 0.80 | 2.21 | 0.34 | 1.12 |
| 33 | 6.32 | O 73% | 0.01 | 0.61 | −0.02 | 0.20 |
| 34 | 6.51 | N 47% | 1.13 | 3.01 | 1.45 | 1.86 |
| 35 | 6.56 | O 49% | 0.49 | 0.76 | 0.01 | 0.42 |
| 36 | 6.73 | O 70% | 0.48 | 0.53 | 0.41 | 0.47 |
| 37 | 7.14 | O 62% | 0.07 | −0.04 | −0.03 | 0.00 |
| 38 | 7.34 | O 71% | 0.38 | 0.56 | 0.14 | 0.36 |
| 39 | 7.48 | O 52% | 0.28 | 0.87 | 0.43 | 0.53 |
| 40 | 7.54 | O 66% | 0.04 | −0.12 | −0.50 | −0.19 |
| 41 | 7.71 | O 62% | 0.27 | 0.39 | 0.28 | 0.31 |
| 42 | 7.74 | O 60% | 0.51 | 0.59 | 0.20 | 0.44 |
| 43 | 7.93 | O 41% | 0.38 | 0.72 | 0.83 | 0.64 |
| 44 | 8.08 | O 52% | 0.54 | 0.21 | 0.29 | 0.35 |
| 45 | 8.47 | O 54% | 0.32 | −0.25 | 0.29 | 0.12 |
| 46 | 8.59 | O 63% | 0.38 | 0.59 | 0.36 | 0.44 |
| 47 | 8.64 | O 55% | 0.24 | 0.27 | 0.10 | 0.20 |
| 48 | 8.70 | O 49% | −0.04 | 0.04 | 0.45 | 0.15 |
| 49 | 8.93 | O 46% | 0.85 | 1.04 | 1.17 | 1.02 |
| 50 | 9.18 | O 52% | 0.38 | 0.46 | 0.47 | 0.44 |
| 51 | 9.34 | O 58% | 0.18 | 0.07 | 0.04 | 0.10 |
| 52 | 9.39 | O 49% | 0.37 | 0.31 | −0.09 | 0.20 |
| 53 | 9.91 | O 58% | −0.14 | 0.20 | −0.03 | 0.01 |
| 54 | 10.22 | O 66% | 0.13 | 0.05 | 0.09 | 0.09 |
| 55 | 10.47 | O 65% | 0.17 | 0.29 | −0.08 | 0.13 |
| 56 | 10.65 | O 56% | 0.27 | 0.54 | 0.16 | 0.32 |
| 57 | 10.76 | O 64% | 0.32 | 0.46 | 0.45 | 0.41 |
| 58 | 10.87 | O 55% | 0.35 | 0.33 | 0.07 | 0.25 |
| 59 | 11.23 | O 52% | 0.33 | 0.35 | 0.31 | 0.33 |
| 60 | 11.56 | O 71% | 0.24 | 0.24 | 0.27 | 0.25 |
| 61 | 11.62 | O 60% | 0.36 | 0.28 | 0.46 | 0.36 |
| 62 | 11.89 | O 74% | 0.44 | 0.90 | 0.79 | 0.71 |
| 63 | 12.12 | O 64% | 0.19 | 0.38 | 0.49 | 0.35 |
| 64 | 12.25 | O 54% | 0.17 | 0.15 | 0.36 | 0.23 |
| 65 | 12.54 | O 69% | 0.28 | 0.08 | 0.32 | 0.23 |
| 66 | 12.78 | O 60% | 0.50 | 0.71 | 0.33 | 0.52 |
| 67 | 12.99 | O 71% | 0.58 | 0.41 | 0.30 | 0.43 |
| 68 | 13.31 | O 66% | 0.28 | 0.55 | 1.00 | 0.61 |
| 69 | 13.40 | O 75% | 0.23 | 0.17 | 0.04 | 0.15 |
| 70 | 13.62 | O 70% | 0.63 | 0.61 | 0.86 | 0.70 |
| 71 | 13.76 | O 75% | 0.40 | 0.25 | 0.46 | 0.37 |
| 72 | 14.17 | O 63% | 0.59 | 0.39 | 0.55 | 0.51 |
| 73 | 14.22 | O 63% | 0.45 | 0.38 | 0.03 | 0.29 |
| 74 | 14.40 | O 61% | 0.36 | 0.16 | 0.32 | 0.28 |
| 75 | 14.86 | O 67% | 0.45 | 0.23 | 0.36 | 0.35 |
| 76 | 14.91 | O 63% | 0.43 | 0.45 | 0.38 | 0.42 |
| 77 | 15.36 | O 68% | 0.48 | 0.46 | −0.03 | 0.30 |
| 78 | 15.40 | O 56% | 0.43 | 0.61 | 0.52 | 0.52 |
| 79 | 15.65 | O 65% | 0.79 | 0.65 | 0.60 | 0.68 |
| 80 | 15.90 | O 62% | 0.56 | 0.47 | 0.35 | 0.46 |
| 81 | 16.09 | O 48% | 0.62 | 0.56 | 0.56 | 0.58 |
| 82 | 16.32 | O 55% | 0.79 | 0.55 | 0.66 | 0.67 |
| 83 | 16.41 | Al 45% | 0.79 | 0.73 | 0.40 | 0.64 |
| 84 | 16.85 | O 59% | 0.52 | 0.01 | 0.10 | 0.21 |
| 85 | 17.19 | O 62% | 0.98 | 0.86 | 0.58 | 0.81 |
| 86 | 17.34 | O 63% | 0.67 | 0.63 | 0.38 | 0.56 |
| 87 | 17.50 | Al 49% | 0.65 | 0.42 | 0.44 | 0.50 |
| 88 | 17.65 | O 61% | 0.73 | 0.60 | 0.29 | 0.54 |
| 89 | 18.05 | O 47% | 0.66 | 0.48 | 0.79 | 0.64 |
| 90 | 18.20 | O 56% | 0.81 | 0.68 | 0.66 | 0.71 |
| 91 | 18.55 | O 55% | 0.65 | 0.37 | 0.66 | 0.56 |
| 92 | 19.03 | O 58% | 1.02 | 0.79 | 0.76 | 0.85 |
| 93 | 19.47 | Al 46% | 0.94 | 0.55 | 0.51 | 0.67 |
| 94 | 19.89 | O 54% | 0.78 | 0.42 | 0.66 | 0.62 |
| 95 | 20.02 | O 44% | 0.98 | 0.71 | 0.68 | 0.79 |
| 96 | 20.29 | O 53% | 0.82 | 0.65 | 0.52 | 0.66 |
| 97 | 20.50 | Al 45% | 0.81 | 0.17 | 0.39 | 0.46 |
| 98 | 20.66 | O 53% | 0.91 | 0.20 | 0.53 | 0.54 |
| 99 | 20.72 | Al 42% | 0.88 | 0.29 | 0.55 | 0.58 |
| 100 | 21.01 | O 54% | 0.70 | 0.13 | 0.41 | 0.41 |
| 101 | 21.16 | Al 45% | 0.90 | 0.63 | 0.61 | 0.71 |
| 102 | 21.45 | O 59% | 0.76 | 0.24 | 0.71 | 0.57 |
| 103 | 21.56 | O 50% | 0.84 | 0.09 | 0.47 | 0.46 |
| 104 | 21.92 | O 58% | 0.70 | 0.40 | 0.88 | 0.66 |
| 105 | 22.38 | O 66% | 1.17 | 0.51 | 0.98 | 0.89 |
| 106 | 22.74 | O 47% | 1.13 | 0.42 | 0.90 | 0.82 |
| 107 | 23.09 | O 52% | 1.06 | 0.51 | 0.91 | 0.83 |
| 108 | 23.31 | O 62% | 1.00 | 0.43 | 0.78 | 0.73 |
| 109 | 25.18 | O 78% | 0.98 | 0.74 | 1.12 | 0.95 |
| 110 | 25.87 | O 79% | 1.07 | 0.66 | 0.84 | 0.86 |
| 111 | 25.97 | O 84% | 0.82 | 0.83 | 0.73 | 0.79 |
| 112 | 26.58 | O 76% | 0.97 | 0.33 | 0.36 | 0.55 |
| 113 | 27.30 | O 81% | 0.52 | 0.49 | 0.46 | 0.49 |
| 114 | 28.39 | O 81% | 0.56 | 0.15 | 0.83 | 0.51 |
| 115 | 28.78 | O 72% | −0.15 | −1.01 | 0.22 | −0.31 |
| 116 | 29.50 | O 76% | 0.16 | −0.44 | 0.17 | −0.04 |
| 117 | 31.36 | O 77% | 1.05 | 0.84 | 1.31 | 1.07 |
| 118 | 32.58 | O 78% | 0.16 | −0.21 | −0.04 | −0.03 |
| 119 | 32.89 | O 84% | 0.86 | 0.51 | 0.27 | 0.55 |
| 120 | 33.10 | O 81% | 0.36 | 0.04 | 0.25 | 0.22 |
| 121 | 33.40 | O 80% | 0.33 | 0.36 | 0.46 | 0.38 |
| 122 | 33.49 | O 66% | 0.61 | 0.14 | 0.47 | 0.41 |
| 123 | 33.75 | O 71% | 0.65 | 0.38 | 0.26 | 0.43 |
| 124 | 34.10 | O 73% | 0.54 | 0.50 | 0.38 | 0.47 |
| 125 | 34.67 | O 68% | 0.51 | 0.37 | 0.28 | 0.39 |
| 126 | 34.75 | O 66% | 0.69 | 0.38 | 0.16 | 0.41 |
| 127 | 35.13 | O 71% | 0.43 | 0.13 | 0.22 | 0.26 |
| 128 | 36.03 | O 64% | 0.57 | 0.72 | 0.17 | 0.49 |
| 129 | 36.13 | O 70% | 0.30 | 0.00 | 0.06 | 0.12 |
| 130 | 70.87 | N 100% | 0.03 | −0.01 | −0.02 | 0.00 |
| 131 | 70.98 | N 100% | 0.02 | 0.02 | 0.03 | 0.02 |
| 132 | 72.75 | N 100% | 0.10 | 0.16 | 0.15 | 0.14 |

Over the whole mesh, with the branches numbered by frequency at each wave vector:

| Branch | Range (THz) | Mean γ | Its standard deviation | Heat capacity at 300 K (k) | Mostly |
| --- | --- | --- | --- | --- | --- |
| 1 | 0.38 to 1.66 | 3.93 | 2.15 | 0.996 | N 63% |
| 2 | 0.50 to 2.07 | 0.17 | 0.85 | 0.993 | O 37% |
| 3 | 0.96 to 2.19 | 1.04 | 1.26 | 0.992 | N 50% |
| 4 | 1.61 to 2.40 | 0.88 | 1.08 | 0.990 | N 50% |
| 5 | 2.00 to 2.57 | 0.82 | 0.70 | 0.989 | N 39% |
| 6 | 2.28 to 2.77 | 0.63 | 0.84 | 0.986 | O 45% |
| 7 | 2.53 to 3.02 | 0.44 | 0.63 | 0.984 | O 50% |
| 8 | 2.77 to 3.14 | 0.73 | 0.57 | 0.981 | O 45% |
| 9 | 3.00 to 3.28 | 0.93 | 0.46 | 0.979 | N 42% |
| 10 | 3.18 to 3.41 | 1.05 | 0.42 | 0.977 | N 46% |
| 11 | 3.30 to 3.59 | 1.38 | 0.52 | 0.975 | N 47% |
| 12 | 3.44 to 3.70 | 1.26 | 0.41 | 0.973 | N 42% |
| 13 | 3.55 to 3.80 | 1.14 | 0.40 | 0.972 | N 44% |
| 14 | 3.68 to 3.97 | 1.26 | 0.39 | 0.970 | N 50% |
| 15 | 3.77 to 4.12 | 1.29 | 0.42 | 0.968 | N 47% |
| 16 | 3.88 to 4.19 | 1.49 | 0.46 | 0.966 | N 52% |
| 17 | 4.01 to 4.34 | 1.34 | 0.41 | 0.964 | N 49% |
| 18 | 4.14 to 4.45 | 1.08 | 0.42 | 0.962 | N 43% |
| 19 | 4.23 to 4.55 | 0.93 | 0.36 | 0.960 | O 44% |
| 20 | 4.29 to 4.69 | 0.84 | 0.32 | 0.957 | O 48% |
| 21 | 4.53 to 4.83 | 0.79 | 0.30 | 0.955 | O 50% |
| 22 | 4.64 to 4.94 | 0.79 | 0.31 | 0.952 | O 49% |
| 23 | 4.81 to 5.11 | 0.65 | 0.25 | 0.949 | O 49% |
| 24 | 4.95 to 5.25 | 0.79 | 0.33 | 0.946 | O 41% |
| 25 | 5.07 to 5.36 | 1.27 | 0.45 | 0.943 | N 49% |
| 26 | 5.24 to 5.45 | 1.30 | 0.45 | 0.941 | N 49% |
| 27 | 5.34 to 5.58 | 1.22 | 0.36 | 0.938 | N 45% |
| 28 | 5.46 to 5.73 | 0.94 | 0.39 | 0.936 | O 42% |
| 29 | 5.58 to 5.93 | 0.79 | 0.30 | 0.933 | O 47% |
| 30 | 5.75 to 6.02 | 0.72 | 0.26 | 0.929 | O 48% |
| 31 | 5.85 to 6.16 | 0.67 | 0.26 | 0.926 | O 50% |
| 32 | 6.03 to 6.31 | 0.65 | 0.26 | 0.922 | O 52% |
| 33 | 6.21 to 6.51 | 0.87 | 0.47 | 0.918 | O 52% |
| 34 | 6.38 to 6.68 | 1.00 | 0.43 | 0.914 | O 50% |
| 35 | 6.53 to 6.83 | 0.80 | 0.32 | 0.910 | O 55% |
| 36 | 6.71 to 7.05 | 0.65 | 0.22 | 0.905 | O 59% |
| 37 | 6.94 to 7.21 | 0.52 | 0.22 | 0.900 | O 60% |
| 38 | 7.08 to 7.40 | 0.47 | 0.25 | 0.896 | O 60% |
| 39 | 7.20 to 7.50 | 0.33 | 0.20 | 0.892 | O 59% |
| 40 | 7.33 to 7.65 | 0.24 | 0.14 | 0.888 | O 59% |
| 41 | 7.55 to 7.82 | 0.31 | 0.15 | 0.883 | O 59% |
| 42 | 7.72 to 8.04 | 0.32 | 0.13 | 0.878 | O 58% |
| 43 | 7.84 to 8.20 | 0.46 | 0.21 | 0.874 | O 53% |
| 44 | 7.98 to 8.33 | 0.45 | 0.17 | 0.869 | O 55% |
| 45 | 8.10 to 8.48 | 0.49 | 0.17 | 0.865 | O 55% |
| 46 | 8.35 to 8.67 | 0.42 | 0.19 | 0.859 | O 55% |
| 47 | 8.51 to 8.81 | 0.39 | 0.24 | 0.854 | O 53% |
| 48 | 8.71 to 8.95 | 0.31 | 0.27 | 0.849 | O 54% |
| 49 | 8.86 to 9.10 | 0.39 | 0.27 | 0.844 | O 53% |
| 50 | 8.99 to 9.33 | 0.32 | 0.20 | 0.839 | O 52% |
| 51 | 9.18 to 9.47 | 0.23 | 0.14 | 0.833 | O 53% |
| 52 | 9.39 to 9.83 | 0.17 | 0.10 | 0.824 | O 57% |
| 53 | 9.67 to 10.06 | 0.20 | 0.13 | 0.816 | O 56% |
| 54 | 9.86 to 10.36 | 0.18 | 0.10 | 0.809 | O 58% |
| 55 | 10.07 to 10.53 | 0.16 | 0.10 | 0.801 | O 55% |
| 56 | 10.27 to 10.74 | 0.21 | 0.09 | 0.794 | O 56% |
| 57 | 10.60 to 11.03 | 0.27 | 0.09 | 0.784 | O 58% |
| 58 | 10.87 to 11.29 | 0.29 | 0.13 | 0.773 | O 64% |
| 59 | 11.24 to 11.54 | 0.35 | 0.12 | 0.764 | O 64% |
| 60 | 11.41 to 11.71 | 0.38 | 0.12 | 0.758 | O 64% |
| 61 | 11.57 to 11.86 | 0.36 | 0.10 | 0.752 | O 63% |
| 62 | 11.79 to 12.01 | 0.53 | 0.13 | 0.746 | O 68% |
| 63 | 11.88 to 12.17 | 0.43 | 0.11 | 0.741 | O 64% |
| 64 | 12.08 to 12.41 | 0.32 | 0.09 | 0.734 | O 64% |
| 65 | 12.28 to 12.64 | 0.33 | 0.07 | 0.725 | O 68% |
| 66 | 12.51 to 12.96 | 0.43 | 0.10 | 0.716 | O 66% |
| 67 | 12.72 to 13.16 | 0.48 | 0.11 | 0.707 | O 68% |
| 68 | 12.94 to 13.40 | 0.46 | 0.11 | 0.699 | O 70% |
| 69 | 13.21 to 13.57 | 0.41 | 0.12 | 0.691 | O 68% |
| 70 | 13.37 to 13.73 | 0.41 | 0.12 | 0.686 | O 70% |
| 71 | 13.64 to 13.93 | 0.47 | 0.10 | 0.677 | O 68% |
| 72 | 13.95 to 14.23 | 0.34 | 0.12 | 0.666 | O 64% |
| 73 | 14.15 to 14.48 | 0.44 | 0.12 | 0.658 | O 61% |
| 74 | 14.32 to 14.77 | 0.40 | 0.09 | 0.651 | O 61% |
| 75 | 14.63 to 14.99 | 0.46 | 0.06 | 0.639 | O 65% |
| 76 | 14.91 to 15.16 | 0.43 | 0.07 | 0.631 | O 65% |
| 77 | 15.08 to 15.40 | 0.37 | 0.10 | 0.624 | O 67% |
| 78 | 15.28 to 15.66 | 0.44 | 0.07 | 0.614 | O 62% |
| 79 | 15.50 to 15.82 | 0.54 | 0.08 | 0.607 | O 61% |
| 80 | 15.72 to 16.09 | 0.47 | 0.12 | 0.600 | O 59% |
| 81 | 15.92 to 16.34 | 0.54 | 0.13 | 0.590 | O 59% |
| 82 | 16.25 to 16.58 | 0.53 | 0.10 | 0.580 | O 54% |
| 83 | 16.45 to 16.98 | 0.51 | 0.11 | 0.570 | O 52% |
| 84 | 16.69 to 17.31 | 0.46 | 0.09 | 0.559 | O 54% |
| 85 | 16.81 to 17.50 | 0.53 | 0.11 | 0.550 | O 56% |
| 86 | 17.17 to 17.69 | 0.54 | 0.09 | 0.542 | O 58% |
| 87 | 17.55 to 17.89 | 0.56 | 0.11 | 0.533 | O 58% |
| 88 | 17.66 to 18.30 | 0.61 | 0.09 | 0.522 | O 55% |
| 89 | 18.06 to 18.55 | 0.62 | 0.08 | 0.512 | O 51% |
| 90 | 18.23 to 18.73 | 0.62 | 0.10 | 0.504 | O 51% |
| 91 | 18.59 to 18.99 | 0.67 | 0.10 | 0.495 | O 54% |
| 92 | 18.91 to 19.24 | 0.76 | 0.09 | 0.485 | O 55% |
| 93 | 19.11 to 19.59 | 0.67 | 0.07 | 0.476 | O 51% |
| 94 | 19.45 to 19.98 | 0.64 | 0.08 | 0.462 | O 48% |
| 95 | 19.61 to 20.31 | 0.67 | 0.08 | 0.452 | O 48% |
| 96 | 20.16 to 20.46 | 0.65 | 0.05 | 0.442 | O 47% |
| 97 | 20.36 to 20.68 | 0.59 | 0.06 | 0.436 | O 42% |
| 98 | 20.65 to 20.83 | 0.60 | 0.08 | 0.430 | O 41% |
| 99 | 20.77 to 20.99 | 0.55 | 0.08 | 0.425 | O 43% |
| 100 | 20.98 to 21.24 | 0.57 | 0.05 | 0.417 | O 51% |
| 101 | 21.09 to 21.48 | 0.53 | 0.08 | 0.412 | O 54% |
| 102 | 21.41 to 21.66 | 0.54 | 0.08 | 0.405 | O 53% |
| 103 | 21.56 to 21.86 | 0.59 | 0.07 | 0.398 | O 53% |
| 104 | 21.81 to 22.25 | 0.67 | 0.06 | 0.390 | O 55% |
| 105 | 22.28 to 22.70 | 0.74 | 0.05 | 0.374 | O 59% |
| 106 | 22.72 to 23.03 | 0.81 | 0.09 | 0.364 | O 55% |
| 107 | 22.98 to 23.29 | 0.80 | 0.05 | 0.356 | O 55% |
| 108 | 23.28 to 23.97 | 0.78 | 0.04 | 0.345 | O 66% |
| 109 | 25.05 to 25.43 | 0.92 | 0.03 | 0.298 | O 77% |
| 110 | 25.71 to 25.99 | 0.83 | 0.04 | 0.282 | O 81% |
| 111 | 26.01 to 26.44 | 0.79 | 0.05 | 0.274 | O 81% |
| 112 | 26.57 to 26.96 | 0.57 | 0.03 | 0.262 | O 75% |
| 113 | 27.20 to 27.52 | 0.46 | 0.05 | 0.248 | O 81% |
| 114 | 28.38 to 28.53 | 0.56 | 0.12 | 0.223 | O 81% |
| 115 | 28.78 to 29.17 | −0.35 | 0.10 | 0.213 | O 71% |
| 116 | 29.52 to 29.99 | −0.01 | 0.03 | 0.197 | O 75% |
| 117 | 31.28 to 31.58 | 1.07 | 0.01 | 0.169 | O 76% |
| 118 | 32.55 to 32.80 | 0.03 | 0.04 | 0.149 | O 78% |
| 119 | 32.81 to 32.90 | 0.53 | 0.03 | 0.146 | O 83% |
| 120 | 33.03 to 33.23 | 0.23 | 0.03 | 0.142 | O 80% |
| 121 | 33.39 to 33.52 | 0.38 | 0.02 | 0.137 | O 75% |
| 122 | 33.50 to 33.73 | 0.39 | 0.02 | 0.135 | O 73% |
| 123 | 33.76 to 34.07 | 0.39 | 0.04 | 0.131 | O 74% |
| 124 | 34.03 to 34.58 | 0.39 | 0.06 | 0.126 | O 70% |
| 125 | 34.61 to 34.91 | 0.36 | 0.15 | 0.120 | O 70% |
| 126 | 34.83 to 35.19 | 0.41 | 0.09 | 0.116 | O 69% |
| 127 | 35.14 to 35.92 | 0.36 | 0.06 | 0.111 | O 67% |
| 128 | 35.63 to 36.22 | 0.38 | 0.09 | 0.106 | O 65% |
| 129 | 36.17 to 37.49 | 0.22 | 0.05 | 0.096 | O 67% |
| 130 | 70.87 to 70.87 | 0.00 | 0.00 | 0.002 | N 100% |
| 131 | 70.98 to 70.98 | 0.02 | 0.00 | 0.002 | N 100% |
| 132 | 72.75 to 72.76 | 0.13 | 0.00 | 0.001 | N 100% |

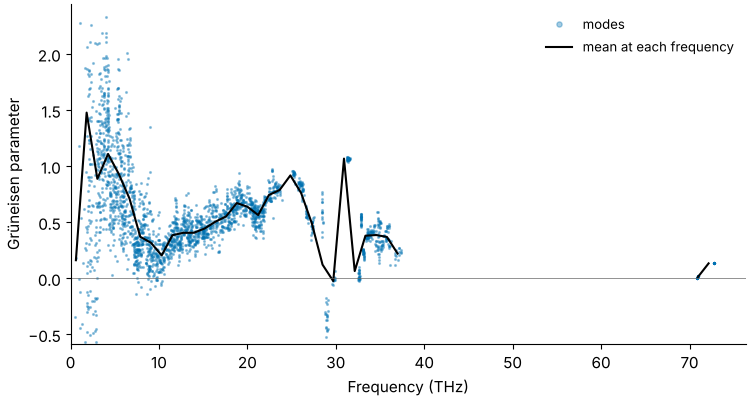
The volume Grüneisen parameters of 2,500 modes of S1 picked at random from the mesh, of which 27 lie outside the plot. A positive one softens as the crystal swells. Modes with a negative one hold 3.2% of the heat capacity at 300 K.

### Expansion to first order

Warming at a fixed cell builds up a thermal pressure, positive in compression, whose slope with temperature is Σ c·γᵢ/V over the modes, where c is a mode's heat capacity. Letting the cell yield turns that into α = S·Σ c·γ/V. At 300 K, Cv = 1.9290 k per atom and V = 12.580 Å³ per atom, so Cv/V = 2.1171 MPa/K.

| Direction | γ, weighted by heat capacity | Thermal pressure's slope (MPa/K) | α (10⁻⁶/K) |
| --- | --- | --- | --- |
| xx | 0.543 | 1.149 | 0.97 |
| yy | 0.792 | 1.677 | 14.62 |
| zz | 0.687 | 1.455 | 7.63 |
| yz | −0.156 | −0.331 | −7.82 |
| xz | 0.090 | 0.191 | 2.14 |
| xy | 0.017 | 0.036 | 0.73 |

The first three add up to a volume coefficient of 23.2×10⁻⁶/K, and the shears are engineering strains. The tensor's principal values are 0.7, 6.1, 16.4×10⁻⁶/K. Zero-point motion alone swells the static cell by 0.85% in volume. The heat capacity at constant pressure adds T·V·α·C·α, which is 0.0109 k per atom at 300 K.

| T (K) | γ = αBV/Cv | α along a (10⁻⁶/K) | along b | along c | α volume | Volume over the static one (%) | Cp (J/(K mol of atoms)) |
| --- | --- | --- | --- | --- | --- | --- | --- |
| 30 | 1.369 | −0.49 | 1.89 | 1.12 | 2.42 | 0.856 | 0.843 |
| 40 | 1.253 | −0.69 | 3.02 | 1.73 | 4.10 | 0.859 | 1.561 |
| 50 | 1.179 | −0.83 | 4.14 | 2.31 | 5.82 | 0.864 | 2.356 |
| 75 | 1.044 | −0.98 | 6.57 | 3.43 | 9.56 | 0.883 | 4.374 |
| 100 | 0.943 | −0.95 | 8.36 | 4.18 | 12.35 | 0.911 | 6.254 |
| 125 | 0.871 | −0.82 | 9.66 | 4.73 | 14.51 | 0.945 | 7.965 |
| 150 | 0.818 | −0.61 | 10.64 | 5.19 | 16.30 | 0.983 | 9.519 |
| 200 | 0.753 | −0.08 | 12.01 | 5.95 | 19.19 | 1.072 | 12.200 |
| 250 | 0.715 | 0.47 | 12.90 | 6.60 | 21.45 | 1.174 | 14.376 |
| 300 | 0.690 | 0.97 | 13.52 | 7.14 | 23.22 | 1.286 | 16.129 |
| 350 | 0.673 | 1.39 | 13.96 | 7.58 | 24.60 | 1.406 | 17.539 |
| 400 | 0.661 | 1.74 | 14.30 | 7.94 | 25.69 | 1.532 | 18.677 |
| 450 | 0.652 | 2.03 | 14.56 | 8.23 | 26.55 | 1.662 | 19.601 |
| 500 | 0.644 | 2.26 | 14.76 | 8.47 | 27.24 | 1.797 | 20.358 |
| 600 | 0.634 | 2.60 | 15.06 | 8.81 | 28.24 | 2.074 | 21.509 |
| 700 | 0.626 | 2.84 | 15.26 | 9.05 | 28.92 | 2.360 | 22.331 |
| 800 | 0.621 | 3.00 | 15.40 | 9.21 | 29.39 | 2.652 | 22.941 |
| 900 | 0.617 | 3.12 | 15.50 | 9.33 | 29.74 | 2.948 | 23.410 |
| 1000 | 0.614 | 3.22 | 15.57 | 9.42 | 29.99 | 3.247 | 23.781 |

Under 30 K the mesh is too coarse for the few modes that count.

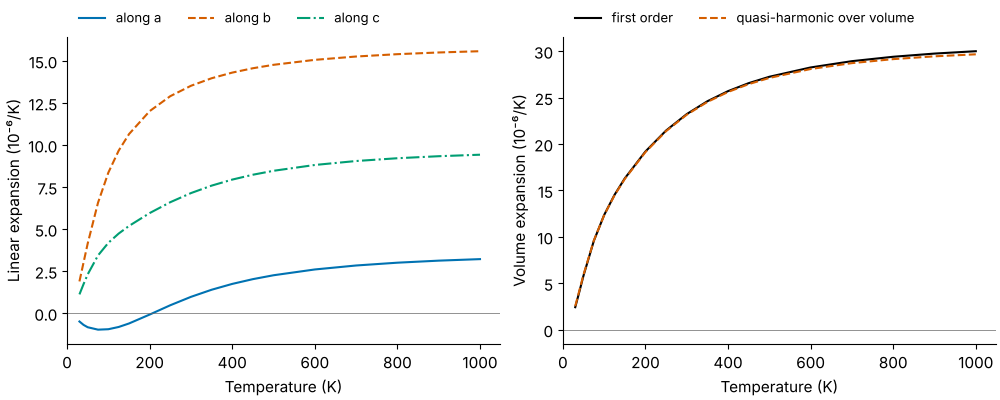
The coefficients of thermal expansion of S1, along the conventional cell's axes to first order (left) and of its volume (right). The quasi-harmonic curve ends where its least free energy leaves the volumes in the fit, or at 1,000 K.

### The quasi-harmonic approximation over volume

At each of these volumes the cell's shape and the atoms were relaxed in the static potential, and the phonons were calculated again. Energies are in meV per atom, the static one being measured from the static minimum.

| Change (%) | Volume (Å³/atom) | Static energy | Static pressure (GPa) | Lowest mode (THz) | Mean (THz) | Phonons' free energy at 0 K | 300 K | 600 K | 900 K | In the fit |
| --- | --- | --- | --- | --- | --- | --- | --- | --- | --- | --- |
| −3.5 | 12.139 | 3.15 | 2.351 | 0.37 | 15.983 | 99.15 | 77.56 | 7.72 | −95.66 | yes |
| −2.0 | 12.328 | 1.01 | 1.302 | 0.37 | 15.877 | 98.49 | 76.59 | 6.16 | −97.88 | yes |
| −1.0 | 12.454 | 0.25 | 0.639 | 0.38 | 15.807 | 98.06 | 75.92 | 5.08 | −99.42 | yes |
| 0.0 | 12.580 | 0.01 | 0.000 | 0.37 | 15.738 | 97.63 | 75.26 | 3.99 | −100.96 | yes |
| 1.0 | 12.705 | 0.25 | −0.622 | 0.37 | 15.669 | 97.20 | 74.59 | 2.91 | −102.50 | yes |
| 2.0 | 12.831 | 0.98 | −1.242 | 0.36 | 15.600 | 96.77 | 73.95 | 1.89 | −103.95 | yes |
| 3.5 | 13.020 | 2.98 | −2.165 | 0.35 | 15.496 | 96.13 | 73.02 | 0.39 | −106.07 | yes |
| 5.0 | 13.208 | 6.08 | −3.079 | 0.37 | 15.389 | 95.46 | 72.05 | −1.13 | −108.23 | yes |
| 7.0 | 13.460 | 11.84 | −4.255 | 0.37 | 15.244 | 94.57 | 70.75 | −3.20 | −111.15 | yes |
| 9.5 | 13.775 | 21.58 | −5.660 | 0.38 | 15.062 | 93.44 | 69.09 | −5.84 | −114.89 | yes |

The static energy is fitted by a third-order Birch–Murnaghan curve, which gives the calculated pressures within 0.07 GPa, and the phonons' free energy by a parabola, which misses it at 300 K by at most 0.031 meV per atom. Their sum F is least at the equilibrium volume. There B = V·∂²F/∂V², α = (∂s/∂V)/B with s the entropy, and Cp = Cv + T·V·B·α².

| T (K) | Volume (Å³/atom) | B (GPa) | α volume (10⁻⁶/K) | The same to first order | Cp (J/(K mol of atoms)) |
| --- | --- | --- | --- | --- | --- |
| 0 | 12.6916 | 63.5 | 0.0 | 0.0 | 0.000 |
| 50 | 12.6928 | 63.5 | 5.9 | 5.8 | 2.392 |
| 75 | 12.6952 | 63.5 | 9.6 | 9.6 | 4.417 |
| 100 | 12.6989 | 63.5 | 12.3 | 12.4 | 6.297 |
| 125 | 12.7030 | 63.5 | 14.5 | 14.5 | 8.008 |
| 150 | 12.7079 | 63.6 | 16.2 | 16.3 | 9.563 |
| 200 | 12.7194 | 63.6 | 19.1 | 19.2 | 12.247 |
| 250 | 12.7324 | 63.7 | 21.4 | 21.4 | 14.424 |
| 300 | 12.7463 | 63.7 | 23.1 | 23.2 | 16.177 |
| 350 | 12.7619 | 63.8 | 24.5 | 24.6 | 17.585 |
| 400 | 12.7778 | 63.8 | 25.6 | 25.7 | 18.721 |
| 450 | 12.7942 | 63.9 | 26.4 | 26.6 | 19.641 |
| 500 | 12.8114 | 63.9 | 27.1 | 27.2 | 20.395 |
| 600 | 12.8469 | 64.0 | 28.1 | 28.2 | 21.539 |
| 700 | 12.8837 | 64.0 | 28.7 | 28.9 | 22.354 |
| 800 | 12.9209 | 64.0 | 29.1 | 29.4 | 22.958 |
| 900 | 12.9589 | 64.0 | 29.4 | 29.7 | 23.420 |
| 1000 | 12.9970 | 64.0 | 29.7 | 30.0 | 23.785 |

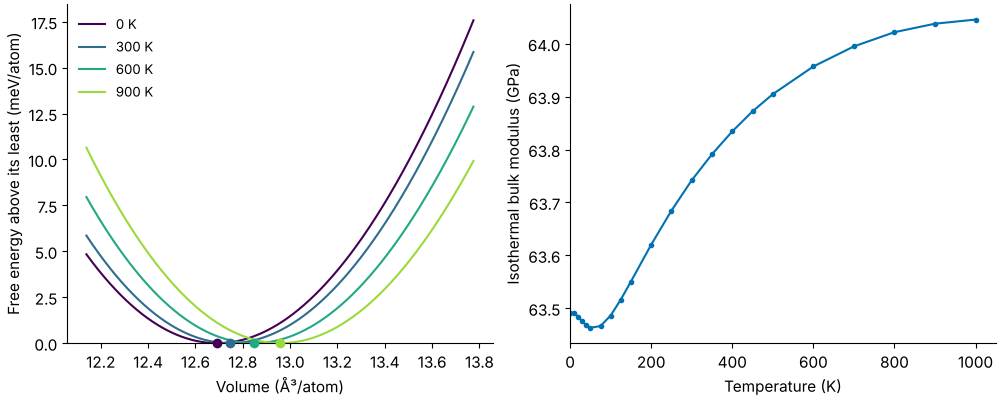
The fitted quasi-harmonic free energy of S1 against volume, each curve measured from its own lowest value, with a dot on each minimum that lies inside the range (left). The bulk modulus is the curvature at the minimum (right).

### Error bars

The first-order calculation was repeated with a supercell of 1540 atoms, a mesh of 6×4×4 and strains of ±1.0%. Its lowest mode is 0.30 THz. At 300 K the two runs give the following.

| Run | α along a (10⁻⁶/K) | along b | along c | α volume | γ = αBV/Cv | Static B (GPa) | Cp (J/(K mol of atoms)) | Entropy (J/(K mol of atoms)) |
| --- | --- | --- | --- | --- | --- | --- | --- | --- |
| Main | 0.97 | 13.52 | 7.14 | 23.22 | 0.69 | 62.94 | 16.13 | 15.93 |
| Repeated | 2.09 | 9.30 | 8.47 | 20.67 | 0.62 | 63.14 | 16.11 | 15.93 |

The fit over volume was repeated without an outer volume.

| Fit | B (GPa) | α volume (10⁻⁶/K) |
| --- | --- | --- |
| All volumes | 63.74 | 23.15 |
| Without the smallest | 63.18 | 23.38 |
| Without the largest | 64.01 | 23.00 |

The potential was tested against r²SCAN+rVV10 in a cell of 44 atoms of S1, at rest and with every atom moved at random by about 0.06 Å along each axis, one way and then the opposite way. The part of the forces that changes sign is harmonic, and the part that keeps its sign is anharmonic.

| Part | DFT's rms force (eV/Å) | The potential's over DFT's, by least squares | Rms miss |
| --- | --- | --- | --- |
| Harmonic | 3.7540 | 0.95 | 7% |
| Anharmonic | 1.5673 | 0.92 | 8% |

Scaling each set of constants to match DFT gives a further row. The expansion goes as the cubic constants over the square of the harmonic ones, γ as their plain ratio, B as the harmonic ones, and the entropy as −1.5R times their logarithm.

| Value | Source | Arithmetic | Change |
| --- | --- | --- | --- |
| Volume expansion, first order (10⁻⁶/K) | supercell, mesh and strain | 20.67 − 23.22 | −2.55 |
| Volume expansion, first order (10⁻⁶/K) | the two theories | 23.15 − 23.22 | −0.07 |
| Volume expansion, first order (10⁻⁶/K) | the potential against DFT | 23.22 × (0.95²/0.92 − 1) | −0.44 |
| Volume expansion, quasi-harmonic over volume (10⁻⁶/K) | the two theories | 23.22 − 23.15 | 0.07 |
| Volume expansion, quasi-harmonic over volume (10⁻⁶/K) | the fit's range | 23.38 − 23.15 | 0.23 |
| Volume expansion, quasi-harmonic over volume (10⁻⁶/K) | the potential against DFT | 23.15 × (0.95²/0.92 − 1) | −0.44 |
| Grüneisen parameter, αBV/Cv | supercell, mesh and strain | 0.62 − 0.69 | −0.07 |
| Grüneisen parameter, αBV/Cv | the two theories | −0.07 × 0.0297, which is BV/Cv in 10⁶ K | 0.00 |
| Grüneisen parameter, αBV/Cv | the potential against DFT | 0.69 × (0.95/0.92 − 1) | 0.02 |
| Cp (J/(K mol of atoms)) | supercell, mesh and strain | 16.11 − 16.13 | −0.02 |
| Cp (J/(K mol of atoms)) | the expansion's bar | 2 × 2.59/23.22 × 0.09, which is Cp − Cv | 0.02 |
| Vibrational entropy (J/(K mol of atoms)) | supercell, mesh and strain | 15.93 − 15.93 | 0.00 |
| Vibrational entropy (J/(K mol of atoms)) | the potential against DFT | 1.5R × ln 0.95 | −0.64 |
| Static bulk modulus (GPa) | supercell, mesh and strain | 63.14 − 62.94 | 0.20 |
| Static bulk modulus (GPa) | the potential against DFT | 62.94 × (1/0.95 − 1) | 3.31 |
| Bulk modulus, quasi-harmonic over volume (GPa) | the fit's range | 63.18 − 63.74 | −0.56 |
| Bulk modulus, quasi-harmonic over volume (GPa) | the potential against DFT | 63.74 × (1/0.95 − 1) | 3.35 |

A value's bar is the root of the sum of the squares of its changes, and at least one in the last place that is printed.

## The polymorph's values

| At 300 K | Value | Error bar | The bar covers |
| --- | --- | --- | --- |
| Volume expansion, first order (10⁻⁶/K) | 23.2 | ±2.6 | supercell, mesh and strain; the two theories; the potential against DFT |
| Volume expansion, quasi-harmonic over volume (10⁻⁶/K) | 23.1 | ±0.5 | the two theories; the fit's range; the potential against DFT |
| Grüneisen parameter, αBV/Cv | 0.69 | ±0.07 | supercell, mesh and strain; the two theories; the potential against DFT |
| Cp (J/(K mol of atoms)) | 16.13 | ±0.03 | supercell, mesh and strain; the expansion's bar |
| Vibrational entropy (J/(K mol of atoms)) | 15.93 | ±0.64 | supercell, mesh and strain; the potential against DFT |
| Static bulk modulus (GPa) | 62.9 | ±3.3 | supercell, mesh and strain; the potential against DFT |
| Bulk modulus, quasi-harmonic over volume (GPa) | 63.7 | ±3.4 | the fit's range; the potential against DFT |
| Cp (J/(g K)) | 0.824 | ±0.001 | supercell, mesh and strain; the expansion's bar |
| Debye temperature of the hot limit, from the mean square frequency (K) | 1254 | not calculated | nothing |

The linear expansion of S1 at 300 K, to first order and in 10⁻⁶/K, is:

| Run | Along a | Along b | Along c | Least principal value | Middle | Greatest |
| --- | --- | --- | --- | --- | --- | --- |
| Main | 1.0 | 13.5 | 7.1 | 0.7 | 6.1 | 16.4 |
| Repeated with other settings | 2.1 | 9.3 | 8.5 | 1.6 | 5.6 | 13.5 |

As a test, six supercells were drawn from the harmonic phonons' own distribution of displacements, with zero-point motion. This is the rms force that the harmonic constants miss in them, as a share of the whole, at the first of 100, 300 and 600 K where it passes 40%. The test's supercell is smaller than the phonons', and has harmonic constants of its own. A large share need not shift an element's mean frequency much.

| T (K) | All atoms of S1 | N | O | Al | P |
| --- | --- | --- | --- | --- | --- |
| 100 | 53% | 73% | 17% | 18% | 17% |

No bar covers anharmonicity beyond the quasi-harmonic level or the functional's error. The test against DFT enters only as overall ratios of the forces in a fixed cell, and strains nothing, so the potential's error can be far over these bars, most of all in the bulk modulus. In S1 53% of the rms force at 100 K isn't harmonic, so its values at that temperature and above are rough. No separate long-range electric term is added to the phonons, so the splitting of longitudinal from transverse optical modes is missing at Γ and rough near it. Values above room temperature assume that the phase survives.
